# Powder patterns and thermal motion: CeTm3Ga2, polymorph S304

DFT here is VASP in r²SCAN+rVV10.

CeTm3Ga2 is treated as an alloy, with no charges.

The phonons here are calculated in the learned interatomic potential that was used for the structure search.

A powder pattern is how a laboratory would recognise the phase. The lines' places follow from the cell by Bragg's law, λ = 2d sin θ, and their strengths from the structure factor F = Σ f·exp(−2π² g·U·g)·exp(2πi g·r), summed over the atoms. Here g is the reciprocal vector of length 1/d, r an atom's place, U its tensor of mean square displacements, and f its scattering strength. For X-rays f starts at the atomic number and falls with sin θ/λ, and for neutrons it's a fixed length, which doesn't grow with the atomic number. Both come from standard tables for neutral, natural atoms. The wavelength is set to λ = 1.5406 Å (copper Kα₁) throughout.

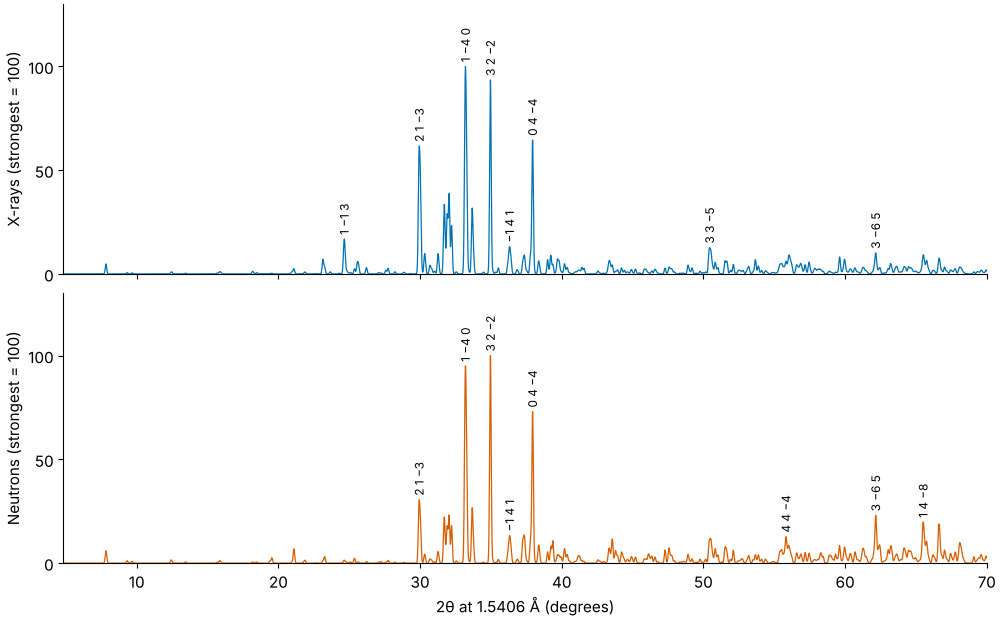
The calculated powder pattern of S304, for X-rays (top) and neutrons (bottom). Lines are given a full width of 0.12°, and some strong peaks are labelled, in the conventional cell of S304, by the reflection that adds the most at their top.

## Polymorph S304

DFT's static cell, in P1, has a = 9.098, b = 11.742 and c = 11.751 Å, with α = 106.9°, β = 90.3° and γ = 90.2°. The thermal strain comes from the learned potential's phonons in twelve strained cells. To first order it is the elastic compliance times Σ E·γ/V, where E is a mode's energy with its zero-point part, γ its Grüneisen tensor and V the volume. At 300 K that gives 0.53%, 0.36% and 0.44% along a, b and c. The cell then has a = 9.147, b = 11.784 and c = 11.802 Å, with α = 107.0°, β = 90.2° and γ = 90.2°, which is 1.3% larger in volume. The fractional coordinates are left as DFT's.

### Thermal motion

An atom of mass m has U = Σ E·e·e*/(m·ω²), averaged over the mesh's wave vectors and summed over the branches, where E is a mode's energy with its zero-point part and e the atom's part of its eigenvector. These come from the learned potential's harmonic phonons, on a mesh of 8×6×6. A finite mesh misses a little of the longest waves' motion. At 300 K the distinct sites have the following, in Å², with B = 8π²U for the mean.

| Element and Wyckoff letter | x | y | z | Least U | Middle | Greatest | Mean U | B |
| --- | --- | --- | --- | --- | --- | --- | --- | --- |
| Ga a | 0.1204 | 0.1514 | 0.5279 | 0.0095 | 0.0100 | 0.0132 | 0.0109 | 0.86 |
| Ga a | 0.9049 | 0.0978 | 0.2070 | 0.0107 | 0.0111 | 0.0130 | 0.0116 | 0.92 |
| Ga a | 0.4137 | 0.9001 | 0.2820 | 0.0107 | 0.0115 | 0.0127 | 0.0117 | 0.92 |
| Ga a | 0.6141 | 0.2923 | 0.4167 | 0.0102 | 0.0119 | 0.0191 | 0.0137 | 1.08 |
| Ga a | 0.1306 | 0.9183 | 0.8011 | 0.0086 | 0.0103 | 0.0176 | 0.0122 | 0.96 |
| Ga a | 0.9208 | 0.8424 | 0.4701 | 0.0104 | 0.0115 | 0.0183 | 0.0134 | 1.06 |
| Ga a | 0.4105 | 0.6563 | 0.5433 | 0.0100 | 0.0129 | 0.0148 | 0.0126 | 0.99 |
| Ga a | 0.5983 | 0.0353 | 0.6564 | 0.0097 | 0.0128 | 0.0141 | 0.0122 | 0.96 |
| Ga a | 0.0959 | 0.7131 | 0.0888 | 0.0099 | 0.0131 | 0.0147 | 0.0125 | 0.99 |
| Ga a | 0.9080 | 0.5303 | 0.6743 | 0.0092 | 0.0119 | 0.0137 | 0.0116 | 0.92 |
| Ga a | 0.3390 | 0.4539 | 0.8395 | 0.0086 | 0.0113 | 0.0157 | 0.0119 | 0.94 |
| Ga a | 0.6286 | 0.8452 | 0.9562 | 0.0091 | 0.0099 | 0.0134 | 0.0108 | 0.85 |
| Ga a | 0.1023 | 0.4470 | 0.3081 | 0.0093 | 0.0116 | 0.0227 | 0.0145 | 1.15 |
| Ga a | 0.8520 | 0.3138 | 0.9265 | 0.0081 | 0.0120 | 0.0195 | 0.0132 | 1.04 |
| Ga a | 0.3598 | 0.2254 | 0.0610 | 0.0092 | 0.0126 | 0.0178 | 0.0132 | 1.04 |
| Ga a | 0.6183 | 0.5968 | 0.2227 | 0.0089 | 0.0108 | 0.0131 | 0.0109 | 0.86 |
| Ce a | 0.3174 | 0.4119 | 0.5672 | 0.0092 | 0.0103 | 0.0133 | 0.0109 | 0.86 |
| Ce a | 0.5656 | 0.0878 | 0.1777 | 0.0106 | 0.0115 | 0.0230 | 0.0150 | 1.19 |
| Ce a | 0.8189 | 0.7970 | 0.7114 | 0.0098 | 0.0109 | 0.0127 | 0.0111 | 0.88 |
| Ce a | 0.3283 | 0.1672 | 0.7868 | 0.0089 | 0.0110 | 0.0139 | 0.0113 | 0.89 |
| Ce a | 0.8151 | 0.5908 | 0.9523 | 0.0087 | 0.0107 | 0.0194 | 0.0129 | 1.02 |
| Ce a | 0.6622 | 0.3245 | 0.6987 | 0.0094 | 0.0122 | 0.0136 | 0.0117 | 0.93 |
| Ce a | 0.3220 | 0.9582 | 0.0457 | 0.0088 | 0.0103 | 0.0149 | 0.0113 | 0.89 |
| Ce a | 0.6009 | 0.5943 | 0.7841 | 0.0126 | 0.0161 | 0.0355 | 0.0214 | 1.69 |
| Tm a | 0.7901 | 0.0678 | 0.4356 | 0.0098 | 0.0108 | 0.0125 | 0.0110 | 0.87 |
| Tm a | 0.1964 | 0.1984 | 0.2753 | 0.0095 | 0.0103 | 0.0137 | 0.0112 | 0.88 |
| Tm a | 0.7112 | 0.8327 | 0.1944 | 0.0094 | 0.0108 | 0.0113 | 0.0105 | 0.83 |
| Tm a | 0.4294 | 0.1125 | 0.4744 | 0.0092 | 0.0111 | 0.0146 | 0.0116 | 0.92 |
| Tm a | 0.0938 | 0.9337 | 0.2978 | 0.0088 | 0.0102 | 0.0135 | 0.0108 | 0.85 |
| Tm a | 0.9335 | 0.3252 | 0.4552 | 0.0092 | 0.0103 | 0.0120 | 0.0105 | 0.83 |
| Tm a | 0.2184 | 0.9173 | 0.5592 | 0.0095 | 0.0108 | 0.0138 | 0.0114 | 0.90 |
| Tm a | 0.7004 | 0.5482 | 0.4709 | 0.0092 | 0.0108 | 0.0138 | 0.0113 | 0.89 |
| Tm a | 0.4422 | 0.8538 | 0.7545 | 0.0100 | 0.0108 | 0.0182 | 0.0130 | 1.02 |
| Tm a | 0.5982 | 0.8180 | 0.4537 | 0.0087 | 0.0110 | 0.0117 | 0.0105 | 0.83 |
| Tm a | 0.0855 | 0.6440 | 0.5357 | 0.0084 | 0.0104 | 0.0293 | 0.0160 | 1.27 |
| Tm a | 0.9183 | 0.0674 | 0.6981 | 0.0098 | 0.0119 | 0.0187 | 0.0134 | 1.06 |
| Tm a | 0.1593 | 0.6645 | 0.8259 | 0.0089 | 0.0114 | 0.0156 | 0.0120 | 0.95 |
| Tm a | 0.4170 | 0.6849 | 0.0503 | 0.0101 | 0.0117 | 0.0130 | 0.0116 | 0.92 |
| Tm a | 0.0521 | 0.3483 | 0.7489 | 0.0102 | 0.0110 | 0.0133 | 0.0115 | 0.91 |
| Tm a | 0.9380 | 0.8899 | 0.9992 | 0.0086 | 0.0113 | 0.0129 | 0.0110 | 0.86 |
| Tm a | 0.8108 | 0.3423 | 0.1875 | 0.0092 | 0.0109 | 0.0177 | 0.0126 | 0.99 |
| Tm a | 0.1604 | 0.4442 | 0.0516 | 0.0093 | 0.0114 | 0.0139 | 0.0115 | 0.91 |
| Tm a | 0.6637 | 0.1010 | 0.9208 | 0.0097 | 0.0110 | 0.0150 | 0.0119 | 0.94 |
| Tm a | 0.2908 | 0.6792 | 0.3091 | 0.0099 | 0.0105 | 0.0117 | 0.0107 | 0.85 |
| Tm a | 0.4314 | 0.4182 | 0.2849 | 0.0094 | 0.0112 | 0.0144 | 0.0117 | 0.92 |
| Tm a | 0.5479 | 0.4042 | 0.0044 | 0.0099 | 0.0113 | 0.0120 | 0.0111 | 0.87 |
| Tm a | 0.0447 | 0.1482 | 0.9862 | 0.0090 | 0.0126 | 0.0235 | 0.0150 | 1.19 |
| Tm a | 0.9261 | 0.6376 | 0.2657 | 0.0083 | 0.0097 | 0.0247 | 0.0142 | 1.12 |

| T (K) | Mean U of Ga | Mean U of Ce | Mean U of Tm |
| --- | --- | --- | --- |
| 0 | 0.0022 | 0.0017 | 0.0015 |
| 100 | 0.0046 | 0.0047 | 0.0042 |
| 200 | 0.0084 | 0.0089 | 0.0080 |
| 300 | 0.0123 | 0.0132 | 0.0119 |
| 400 | 0.0163 | 0.0176 | 0.0158 |
| 600 | 0.0243 | 0.0263 | 0.0237 |
| 900 | 0.0364 | 0.0394 | 0.0355 |

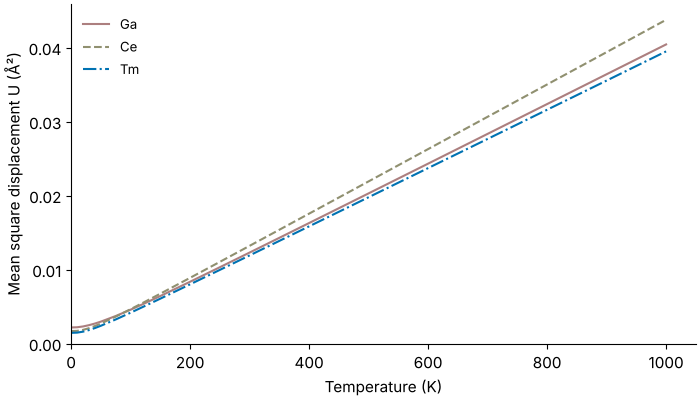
The harmonic mean square displacement along one direction in S304, averaged over directions and over each element's atoms. What remains at 0 K is zero-point motion.

### The strongest X-ray line, worked through

For 0 4 −4, d = 2.3698 Å, so 2θ = 37.94° and sin θ/λ = 0.2110 per Å. Each element's sum is over its atoms in the calculated cell of 48, and holds their phases and thermal factors.

| Element | f (electrons) | Sum, real part | Imaginary part |
| --- | --- | --- | --- |
| Ga | 24.53 | −14.548 | −0.770 |
| Ce | 45.53 | −5.132 | 0.399 |
| Tm | 57.54 | −18.895 | −1.786 |

Adding f times each sum gives |F| = 1681.0 electrons. The line's strength is |F|² times the number of equivalent reflections, 2, times the Lorentz and polarisation factor (1 + cos²2θ)/(sin²θ·cos θ) = 16.2. Neutrons have the same form without the factor 1 + cos²2θ.

### Lines

From 2θ = 3.1° to 70°, 461 distinct reflections reach 1% of the strongest for X-rays or for neutrons. These are the 150 strongest. Reflections that overlap are listed apart.

| h k l | d (Å) | 2θ (°) | Equivalents | X-ray F (electrons) | X-ray strength (strongest = 100) | Neutron F (fm) | Neutron strength (strongest = 100) |
| --- | --- | --- | --- | --- | --- | --- | --- |
| 0 0 1 | 11.2871 | 7.83 | 2 | 83.3 | 6.4 | 16.1 | 7.9 |
| 1 −2 2 | 4.2098 | 21.09 | 2 | 148.3 | 2.7 | 35.1 | 5.3 |
| 1 2 −2 | 4.2067 | 21.10 | 2 | 115.4 | 1.6 | 35.1 | 5.3 |
| −2 1 1 | 3.8413 | 23.14 | 2 | 340.1 | 11.8 | 21.6 | 1.7 |
| 2 1 1 | 3.8213 | 23.26 | 2 | 241.4 | 5.9 | 36.5 | 4.8 |
| 1 1 −3 | 3.6143 | 24.61 | 2 | 306.4 | 8.4 | 14.0 | 0.6 |
| 1 −3 1 | 3.6116 | 24.63 | 2 | 267.8 | 6.4 | 17.4 | 1.0 |
| 1 −1 3 | 3.6079 | 24.66 | 2 | 343.6 | 10.6 | 12.9 | 0.5 |
| 1 3 −1 | 3.6013 | 24.70 | 2 | 337.0 | 10.1 | 12.0 | 0.5 |
| 0 2 2 | 3.5077 | 25.37 | 2 | 225.9 | 4.3 | 34.5 | 3.6 |
| 1 −3 0 | 3.4811 | 25.57 | 2 | 246.4 | 5.0 | 10.8 | 0.3 |
| 1 3 0 | 3.4686 | 25.66 | 2 | 246.4 | 5.0 | 13.9 | 0.6 |
| 2 1 −3 | 2.9845 | 29.92 | 2 | 854.6 | 43.3 | 95.3 | 20.1 |
| 2 −3 1 | 2.9840 | 29.92 | 2 | 778.8 | 36.0 | 85.7 | 16.2 |
| 2 −1 3 | 2.9773 | 29.99 | 2 | 852.6 | 42.9 | 89.1 | 17.5 |
| 2 3 −1 | 2.9724 | 30.04 | 2 | 814.8 | 39.0 | 84.8 | 15.8 |
| 0 1 −4 | 2.9478 | 30.30 | 2 | 360.2 | 7.5 | 36.4 | 2.9 |
| 0 4 −1 | 2.9430 | 30.35 | 2 | 409.0 | 9.6 | 40.1 | 3.5 |
| 2 0 −3 | 2.9113 | 30.68 | 2 | 293.2 | 4.8 | 33.1 | 2.3 |
| 2 −3 2 | 2.8604 | 31.25 | 2 | 329.8 | 5.9 | 41.7 | 3.5 |
| 2 2 −3 | 2.8594 | 31.26 | 2 | 271.5 | 4.0 | 32.6 | 2.2 |
| 2 −2 3 | 2.8577 | 31.28 | 2 | 297.7 | 4.8 | 30.5 | 1.9 |
| 2 3 −2 | 2.8538 | 31.32 | 2 | 297.5 | 4.8 | 33.3 | 2.2 |
| 0 0 4 | 2.8218 | 31.68 | 2 | 797.7 | 33.4 | 99.5 | 19.7 |
| 0 4 0 | 2.8173 | 31.74 | 2 | 778.5 | 31.7 | 97.8 | 18.9 |
| 1 −4 1 | 2.8051 | 31.88 | 2 | 259.2 | 3.5 | 44.9 | 4.0 |
| −3 1 1 | 2.8021 | 31.91 | 2 | 875.0 | 39.5 | 97.5 | 18.6 |
| −2 2 2 | 2.7910 | 32.04 | 2 | 700.2 | 25.1 | 84.3 | 13.8 |
| 3 1 1 | 2.7905 | 32.05 | 2 | 877.2 | 39.4 | 102.5 | 20.4 |
| 0 2 3 | 2.7766 | 32.21 | 2 | 359.4 | 6.5 | 58.9 | 6.7 |
| 2 2 2 | 2.7757 | 32.22 | 2 | 782.8 | 31.0 | 100.0 | 19.2 |
| 1 0 −4 | 2.6995 | 33.16 | 2 | 1130.8 | 60.7 | 168.3 | 51.7 |
| 3 −2 1 | 2.6981 | 33.18 | 2 | 629.2 | 18.8 | 94.5 | 16.3 |
| 3 1 −2 | 2.6970 | 33.19 | 2 | 292.8 | 4.1 | 45.8 | 3.8 |
| 1 −4 0 | 2.6964 | 33.20 | 2 | 1065.0 | 53.8 | 156.9 | 44.8 |
| 3 −1 2 | 2.6936 | 33.23 | 2 | 379.9 | 6.8 | 56.8 | 5.9 |
| 1 0 4 | 2.6933 | 33.24 | 2 | 994.8 | 46.8 | 148.8 | 40.2 |
| 3 2 −1 | 2.6910 | 33.27 | 2 | 408.0 | 7.9 | 61.8 | 6.9 |
| 1 4 0 | 2.6886 | 33.30 | 2 | 1010.0 | 48.0 | 147.1 | 39.2 |
| −1 2 3 | 2.6610 | 33.65 | 2 | 391.7 | 7.1 | 57.4 | 5.8 |
| 0 3 −4 | 2.6601 | 33.67 | 2 | 495.1 | 11.3 | 68.0 | 8.2 |
| −1 3 2 | 2.6600 | 33.67 | 2 | 483.1 | 10.7 | 68.6 | 8.4 |
| 0 4 −3 | 2.6585 | 33.69 | 2 | 717.4 | 23.6 | 98.5 | 17.2 |
| 1 2 3 | 2.6528 | 33.76 | 2 | 424.8 | 8.2 | 59.7 | 6.3 |
| 1 3 2 | 2.6515 | 33.78 | 2 | 364.9 | 6.1 | 53.4 | 5.0 |
| 0 1 4 | 2.5663 | 34.93 | 2 | 395.9 | 6.6 | 62.7 | 6.5 |
| 3 −2 2 | 2.5653 | 34.95 | 2 | 1304.0 | 72.1 | 205.1 | 69.6 |
| 3 2 −2 | 2.5632 | 34.98 | 2 | 1418.1 | 85.1 | 220.6 | 80.4 |
| 0 4 1 | 2.5631 | 34.98 | 2 | 312.1 | 4.1 | 50.3 | 4.2 |
| 3 1 2 | 2.5254 | 35.52 | 2 | 323.7 | 4.3 | 38.4 | 2.4 |
| 2 −4 1 | 2.4797 | 36.20 | 2 | 327.5 | 4.2 | 52.9 | 4.3 |
| 2 −1 4 | 2.4744 | 36.28 | 2 | 301.9 | 3.6 | 39.9 | 2.5 |
| −1 1 4 | 2.4740 | 36.28 | 2 | 413.0 | 6.7 | 64.7 | 6.5 |
| −1 4 1 | 2.4716 | 36.32 | 2 | 475.6 | 8.8 | 71.3 | 7.8 |
| 1 1 4 | 2.4678 | 36.38 | 2 | 406.0 | 6.4 | 62.3 | 6.0 |
| 1 4 1 | 2.4645 | 36.43 | 2 | 434.1 | 7.3 | 66.6 | 6.8 |
| 3 −3 1 | 2.4123 | 37.24 | 2 | 348.5 | 4.5 | 70.1 | 7.2 |
| 3 1 −3 | 2.4119 | 37.25 | 2 | 378.3 | 5.3 | 74.8 | 8.2 |
| 3 −1 3 | 2.4062 | 37.34 | 2 | 377.2 | 5.2 | 74.1 | 8.1 |
| 2 0 −4 | 2.4058 | 37.35 | 2 | 316.9 | 3.7 | 45.7 | 3.1 |
| 3 3 −1 | 2.4031 | 37.39 | 2 | 368.9 | 5.0 | 75.0 | 8.2 |
| −2 2 3 | 2.3793 | 37.78 | 2 | 470.2 | 7.9 | 73.1 | 7.7 |
| −2 3 2 | 2.3787 | 37.79 | 2 | 453.8 | 7.4 | 80.1 | 9.2 |
| 0 4 −4 | 2.3698 | 37.94 | 2 | 1681.0 | 100.0 | 265.0 | 100.0 |
| 2 2 3 | 2.3677 | 37.97 | 2 | 454.1 | 7.3 | 74.2 | 7.8 |
| 2 3 2 | 2.3666 | 37.99 | 2 | 437.4 | 6.8 | 74.6 | 7.9 |
| 3 −3 2 | 2.3450 | 38.35 | 2 | 318.0 | 3.5 | 56.7 | 4.5 |
| 3 2 −3 | 2.3438 | 38.37 | 2 | 279.5 | 2.7 | 50.2 | 3.5 |
| −3 2 2 | 2.3077 | 39.00 | 2 | 593.9 | 11.7 | 78.2 | 8.3 |
| 3 2 2 | 2.2947 | 39.23 | 2 | 648.2 | 13.8 | 91.9 | 11.3 |
| 4 0 0 | 2.2867 | 39.37 | 2 | 486.9 | 7.7 | 110.6 | 16.3 |
| −1 3 3 | 2.2687 | 39.70 | 2 | 568.9 | 10.4 | 59.2 | 4.6 |
| 1 3 3 | 2.2625 | 39.81 | 2 | 559.5 | 10.0 | 61.5 | 4.9 |
| 0 5 0 | 2.2539 | 39.97 | 2 | 226.5 | 1.6 | 52.2 | 3.5 |
| −2 4 1 | 2.2413 | 40.20 | 2 | 326.5 | 3.3 | 54.9 | 3.9 |
| 2 4 1 | 2.2306 | 40.40 | 2 | 317.3 | 3.1 | 54.5 | 3.8 |
| 1 5 0 | 2.1858 | 41.27 | 2 | 274.9 | 2.2 | 55.6 | 3.8 |
| −4 1 1 | 2.1778 | 41.43 | 2 | 417.4 | 5.1 | 38.4 | 1.8 |
| 4 1 1 | 2.1705 | 41.57 | 2 | 395.9 | 4.5 | 33.0 | 1.3 |
| −2 3 3 | 2.0869 | 43.32 | 2 | 318.8 | 2.7 | 73.0 | 6.0 |
| 0 4 −5 | 2.0837 | 43.39 | 2 | 361.3 | 3.4 | 46.9 | 2.5 |
| 2 3 3 | 2.0773 | 43.53 | 2 | 397.1 | 4.1 | 87.5 | 8.5 |
| 3 0 −4 | 2.0752 | 43.58 | 2 | 301.2 | 2.4 | 78.2 | 6.8 |
| 3 −4 0 | 2.0745 | 43.59 | 2 | 281.9 | 2.1 | 68.1 | 5.2 |
| 3 0 4 | 2.0668 | 43.76 | 2 | 230.0 | 1.4 | 73.6 | 6.0 |
| 3 4 0 | 2.0639 | 43.83 | 2 | 218.5 | 1.2 | 69.4 | 5.3 |
| 0 2 −6 | 1.9652 | 46.15 | 2 | 68.7 | 0.1 | 59.1 | 3.5 |
| −4 2 2 | 1.9206 | 47.29 | 2 | 391.8 | 3.3 | 91.0 | 8.0 |
| 4 2 2 | 1.9106 | 47.55 | 2 | 344.7 | 2.5 | 89.9 | 7.7 |
| −3 3 3 | 1.8607 | 48.91 | 2 | 552.0 | 6.1 | 75.1 | 5.1 |
| 3 3 3 | 1.8505 | 49.20 | 2 | 495.3 | 4.8 | 58.9 | 3.1 |
| 3 −5 3 | 1.8096 | 50.39 | 2 | 588.1 | 6.5 | 73.2 | 4.7 |
| 3 3 −5 | 1.8093 | 50.39 | 2 | 594.8 | 6.6 | 72.9 | 4.6 |
| 3 −3 5 | 1.8077 | 50.44 | 2 | 497.9 | 4.6 | 65.1 | 3.7 |
| 2 2 −6 | 1.8072 | 50.46 | 2 | 489.7 | 4.5 | 70.0 | 4.2 |
| 3 5 −3 | 1.8050 | 50.52 | 2 | 578.1 | 6.2 | 78.8 | 5.4 |
| 2 −2 6 | 1.8040 | 50.56 | 2 | 613.4 | 7.0 | 89.5 | 6.9 |
| 2 6 −2 | 1.8006 | 50.65 | 2 | 523.2 | 5.1 | 75.2 | 4.9 |
| 2 −6 1 | 1.7945 | 50.84 | 2 | 606.6 | 6.7 | 91.6 | 7.2 |
| 2 6 −1 | 1.7886 | 51.02 | 2 | 517.4 | 4.9 | 81.9 | 5.7 |
| −5 1 1 | 1.7727 | 51.51 | 2 | 649.0 | 7.5 | 86.6 | 6.3 |
| −4 2 3 | 1.7700 | 51.60 | 2 | 370.8 | 2.4 | 72.8 | 4.4 |
| 5 1 1 | 1.7677 | 51.67 | 2 | 672.0 | 8.0 | 77.6 | 5.0 |
| 0 4 4 | 1.7539 | 52.11 | 2 | 662.8 | 7.6 | 107.0 | 9.4 |
| 5 −2 2 | 1.7072 | 53.64 | 2 | 588.0 | 5.6 | 61.2 | 2.9 |
| 5 2 −2 | 1.7061 | 53.68 | 2 | 646.9 | 6.8 | 67.7 | 3.6 |
| 3 2 −6 | 1.6536 | 55.53 | 2 | 496.1 | 3.7 | 74.3 | 4.1 |
| 3 −2 6 | 1.6500 | 55.66 | 2 | 469.8 | 3.3 | 76.5 | 4.3 |
| 3 6 −2 | 1.6471 | 55.77 | 2 | 466.9 | 3.2 | 74.3 | 4.1 |
| 4 −4 4 | 1.6463 | 55.80 | 2 | 318.4 | 1.5 | 85.9 | 5.4 |
| 4 4 −4 | 1.6448 | 55.85 | 2 | 383.5 | 2.2 | 104.4 | 8.0 |
| −2 4 4 | 1.6407 | 56.00 | 2 | 517.6 | 3.9 | 74.8 | 4.1 |
| −5 2 2 | 1.6258 | 56.56 | 2 | 460.9 | 3.1 | 70.8 | 3.6 |
| 3 −3 6 | 1.6247 | 56.60 | 2 | 487.8 | 3.4 | 72.2 | 3.7 |
| 2 −7 2 | 1.5819 | 58.28 | 2 | 354.0 | 1.7 | 78.8 | 4.3 |
| 2 7 −2 | 1.5776 | 58.45 | 2 | 399.2 | 2.1 | 83.3 | 4.7 |
| 2 −1 7 | 1.5636 | 59.03 | 2 | 267.0 | 0.9 | 74.5 | 3.7 |
| −4 1 5 | 1.5498 | 59.61 | 2 | 773.9 | 7.6 | 97.0 | 6.2 |
| −4 5 1 | 1.5493 | 59.63 | 2 | 620.7 | 4.9 | 75.1 | 3.7 |
| 4 1 5 | 1.5425 | 59.92 | 2 | 721.4 | 6.6 | 93.4 | 5.8 |
| 4 5 1 | 1.5408 | 59.99 | 2 | 731.0 | 6.7 | 95.5 | 6.0 |
| 6 0 0 | 1.5245 | 60.70 | 2 | 342.3 | 1.4 | 76.3 | 3.8 |
| 6 0 −1 | 1.5116 | 61.27 | 2 | 448.4 | 2.4 | 87.2 | 4.8 |
| −1 3 6 | 1.4951 | 62.02 | 2 | 517.1 | 3.1 | 96.9 | 5.9 |
| 3 −6 5 | 1.4927 | 62.14 | 2 | 629.6 | 4.6 | 112.1 | 7.8 |
| 1 3 6 | 1.4926 | 62.14 | 2 | 414.8 | 2.0 | 78.2 | 3.8 |
| 4 2 −6 | 1.4922 | 62.16 | 2 | 390.8 | 1.8 | 99.3 | 6.2 |
| 4 −6 2 | 1.4920 | 62.17 | 2 | 342.5 | 1.4 | 78.0 | 3.8 |
| −6 1 1 | 1.4915 | 62.19 | 2 | 353.6 | 1.5 | 80.6 | 4.1 |
| 3 6 −5 | 1.4906 | 62.23 | 2 | 552.2 | 3.5 | 95.5 | 5.7 |
| 4 −2 6 | 1.4886 | 62.32 | 2 | 259.4 | 0.8 | 77.4 | 3.7 |
| 6 1 1 | 1.4880 | 62.35 | 2 | 401.0 | 1.9 | 94.4 | 5.5 |
| 4 6 −2 | 1.4862 | 62.44 | 2 | 350.9 | 1.4 | 90.1 | 5.0 |
| −4 5 2 | 1.4699 | 63.21 | 2 | 559.2 | 3.5 | 76.0 | 3.5 |
| 2 5 4 | 1.4684 | 63.28 | 2 | 384.1 | 1.7 | 89.1 | 4.8 |
| 1 −8 3 | 1.4499 | 64.19 | 2 | 534.1 | 3.1 | 94.5 | 5.3 |
| 1 8 −3 | 1.4482 | 64.27 | 2 | 539.5 | 3.1 | 90.5 | 4.9 |
| −1 7 2 | 1.4247 | 65.46 | 2 | 530.6 | 2.9 | 101.3 | 5.9 |
| 1 4 −8 | 1.4242 | 65.49 | 2 | 640.0 | 4.3 | 126.3 | 9.2 |
| 1 −4 8 | 1.4235 | 65.52 | 2 | 474.0 | 2.3 | 98.8 | 5.6 |
| 1 −8 4 | 1.4228 | 65.56 | 2 | 465.8 | 2.2 | 91.0 | 4.8 |
| 1 7 2 | 1.4223 | 65.59 | 2 | 405.1 | 1.7 | 85.5 | 4.2 |
| 1 8 −4 | 1.4214 | 65.63 | 2 | 410.3 | 1.7 | 83.9 | 4.1 |
| 6 3 −1 | 1.4191 | 65.75 | 2 | 561.2 | 3.2 | 89.6 | 4.6 |
| 5 0 5 | 1.4185 | 65.78 | 2 | 511.7 | 2.7 | 94.5 | 5.1 |
| 0 0 8 | 1.4109 | 66.18 | 2 | 515.5 | 2.7 | 99.4 | 5.6 |
| 3 −6 6 | 1.4033 | 66.59 | 2 | 716.7 | 5.1 | 148.6 | 12.5 |
| 3 6 −6 | 1.4022 | 66.64 | 2 | 842.3 | 7.1 | 171.0 | 16.5 |
| −6 2 2 | 1.4011 | 66.71 | 2 | 634.5 | 4.0 | 107.5 | 6.5 |
| 6 2 2 | 1.3952 | 67.02 | 2 | 578.6 | 3.3 | 100.2 | 5.6 |

## Limits

As a test, six supercells were drawn from the harmonic phonons' own distribution of displacements, with zero-point motion. This is the rms force that the harmonic constants miss in them, as a share of the whole, at the first of 100, 300 and 600 K where it passes 40%. The test's supercell is smaller than the phonons', and has harmonic constants of its own. A large share need not shift an element's mean frequency much.

| T (K) | All atoms of S304 | Ga | Ce | Tm |
| --- | --- | --- | --- | --- |
| 600 | 38% | 37% | 49% | 34% |

Texture, absorption, anomalous scattering and diffuse scattering are left out. The peaks' angles have no error bar, since the learned potential's relaxed structure is too far from DFT's for their lines to be compared. The neutron pattern is the nuclei's alone, with no magnetic lines. For these phonons DFT's structure of S304 was relaxed afresh in the learned potential, which changed it by 0.6% in volume and up to 0.34 Å in an atom's place. Only the thermal motion and expansion come from the result, which can differ from the search's structure too. For Ce in S304 49% of the rms force isn't harmonic at 600 K, so that element's motion is rough from there.
